# The orderings of Cs6KTlZn6Au4Cl24 on framework F3

The nominal charges in Cs6KTlZn6Au4Cl24 are Cs +1, K +1, Tl +1, Zn +2, Au +1 and Cl -1. This lists ways in which its elements can be arranged on one framework, each relaxed, atoms and cell together. These energies come from a learned interatomic potential, not from DFT, and are for static structures at zero pressure.

Framework F3 was taken from state S3. In its cell of 42 atoms, K, Au and Tl share sites, which gives 30 arrangements. With the shared sites taken as alike it has space group P1, and 1 symmetry operations map the cell on itself. Symmetry leaves 30 distinct ones, and all were relaxed. In 7 the atoms left the framework as they relaxed.

The mean cell, in Å and degrees: a 9.647, b 9.824, c 13.946, α 95.7, β 104.5, γ 89.5
Its other atoms, in fractional coordinates:
Cs 0.283 0.958 0.695
Cs 0.221 0.771 0.034
Cs 0.931 0.212 0.966
Cs 0.811 0.020 0.297
Cs 0.562 0.575 0.350
Cs 0.497 0.457 0.685
Zn 0.476 0.160 0.010
Zn 0.149 0.745 0.402
Zn 0.839 0.831 0.692
Zn 0.386 0.080 0.427
Zn 0.664 0.818 0.920
Zn 0.762 0.181 0.593
Cl 0.182 0.294 0.653
Cl 0.751 0.288 0.457
Cl 0.829 0.319 0.734
Cl 0.050 0.756 0.773
Cl 0.213 0.433 0.000
Cl 0.501 0.248 0.168
Cl 0.558 0.297 0.912
Cl 0.269 0.064 0.932
Cl 0.852 0.680 0.965
Cl 0.451 0.720 0.855
Cl 0.579 0.709 0.140
Cl 0.669 0.000 0.038
Cl 0.918 0.704 0.394
Cl 0.284 0.664 0.537
Cl 0.202 0.657 0.263
Cl 0.871 0.369 0.199
Cl 0.482 0.949 0.326
Cl 0.058 0.021 0.160
Cl 0.171 0.986 0.436
Cl 0.343 0.310 0.408
Cl 0.529 0.104 0.587
Cl 0.715 0.943 0.797
Cl 0.892 0.987 0.591
Cl 0.706 0.661 0.597
The shared sites:
1 0.981 0.511 0.593
2 0.186 0.379 0.824
3 0.271 0.149 0.173
4 0.566 0.505 0.028
5 0.100 0.348 0.315
6 0.881 0.603 0.132

Each line gives the elements on the shared sites in that order, the space group before relaxing if it isn't P1, the number of arrangements that symmetry makes the same as this one, the relaxed volume in Å³/atom, and the energy in meV per atom above the lowest state of Cs6KTlZn6Au4Cl24 that the search found. 

Au Au Au Tl K Au, ×1, 30.56, +24.7
Au Au Tl K Au Au, ×1, 30.44, +41.1
Au K Au Au Tl Au, ×1, 30.39, +19.0
Au Au Tl Au K Au, ×1, 29.73, +18.7, left the framework
Tl Au K Au Au Au, ×1, 30.54, +25.2
Au K Au Tl Au Au, ×1, 29.95, +41.7
Au Tl Au Au Au K, ×1, 30.41, +10.1, left the framework
Au Au Au K Tl Au, ×1, 30.55, +27.5
Au K Tl Au Au Au, ×1, 30.33, +41.3
Au Au K Au Au Tl, ×1, 30.46, +21.1
Au Au Au Au Tl K, ×1, 30.28, +17.4, left the framework
Au Tl Au Au K Au, ×1, 30.21, +26.3
K Au Au Au Au Tl, ×1, 30.25, +2.1
Au Tl Au K Au Au, ×1, 30.10, +43.3
Au Au Au Tl Au K, ×1, 31.07, +24.0
Au Au Tl Au Au K, ×1, 30.39, +17.9
Au Au Au K Au Tl, ×1, 30.84, +23.8
Tl Au Au Au K Au, ×1, 30.21, +8.3
Au Au K Au Tl Au, ×1, 29.79, +16.4, left the framework
K Tl Au Au Au Au, ×1, 29.56, +25.9
Au Au Au Au K Tl, ×1, 30.23, +20.5, left the framework
Tl Au Au K Au Au, ×1, 30.07, +23.1
Au Au K Tl Au Au, ×1, 30.64, +41.9
Tl K Au Au Au Au, ×1, 30.19, +14.6, left the framework
Au K Au Au Au Tl, ×1, 30.43, +12.3, left the framework
K Au Tl Au Au Au, ×1, 30.39, +21.5
K Au Au Tl Au Au, ×1, 29.98, +19.8
Au Tl K Au Au Au, ×1, 30.43, +41.5
Tl Au Au Au Au K, ×1, 30.30, +3.0
K Au Au Au Tl Au, ×1, 30.18, +6.4

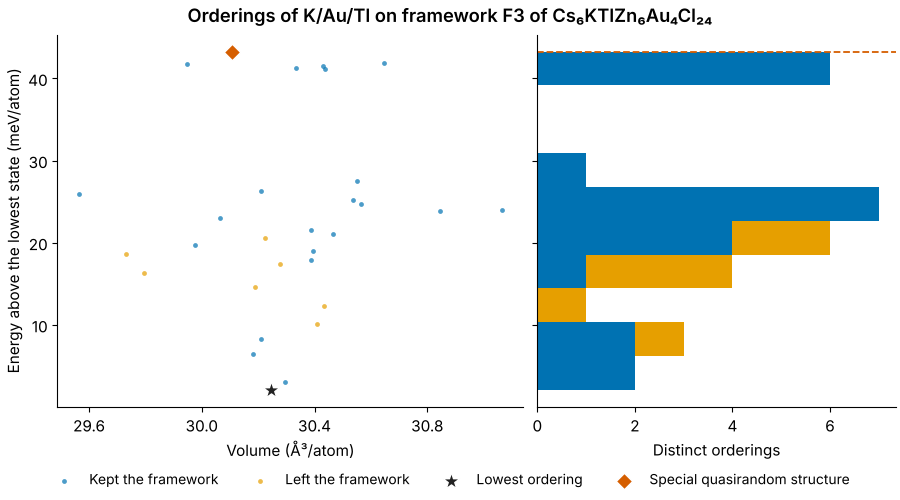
The 30 distinct orderings of K/Au/Tl in the 42-atom cell of framework F3 lie from +2.1 to +43.3 meV/atom once relaxed. The special quasirandom structure lies at +43.2. The mean over all arrangements is +22.7. In 7 the atoms left the framework.
